# Inelastic neutron scattering: Mn2NiHgO6, polymorph S2

The nominal charges in Mn2NiHgO6 are Mn +4, Ni +2, Hg +2 and O -2.

The phonons here are calculated in the learned interatomic potential that was used for the structure search.

A neutron that creates a phonon loses that phonon's energy, so the scattering at each momentum transfer Q maps the spectrum. For one mode of angular frequency ω and eigenvector e, the strength is |Σ b·exp(−Q·U·Q/2)·(Q·e)/√m|²·(n + 1)·ħ/(2ω). Σ runs over the primitive cell's N atoms, b is the natural element's coherent scattering length in pymatgen's table, U the atom's mean square displacement, m its mass and n the mode's occupation. The dynamical matrix is taken at Q with the atoms' positions in its phases, so e already holds the phase factor through which the atoms interfere. S(Q, E) is the sum of the strengths in an energy bin, averaged over the directions of Q, and divided by N and by the bin's width. Modes under 0.1 THz are left out.

## Polymorph S2

The phonons are the learned potential's, from a supercell of 3360 atoms. In each of 40 shells of Q, 0.25 1/Å thick, 100 vectors were drawn at random. The table gives S(Q, E) in thousandths of fm² per meV and atom, averaged over ranges of Q in 1/Å. Empty rows are skipped. Below the optical modes the scattering comes from few of the vectors, and is the least sure. Warming fills the low modes, but its thermal factor also weakens every one-phonon line, so the warm spectrum can lie under the cold one at high energies.

| Energy (meV) | 20 K, Q 0 to 2 | 20 K, Q 2 to 4 | 20 K, Q 4 to 6 | 20 K, Q 6 to 8 | 20 K, Q 8 to 10 | 300 K, Q 2 to 10 |
| --- | --- | --- | --- | --- | --- | --- |
| 0.0 to 2.2 | 0.1 | 0.9 | 2.4 | 5.2 | 33.0 | 75.5 |
| 2.2 to 4.5 | 0.2 | 6.5 | 18.0 | 30.5 | 39.8 | 133.5 |
| 4.5 to 6.7 | 1.1 | 18.7 | 48.8 | 97.9 | 161.4 | 283.1 |
| 6.7 to 8.9 | 2.7 | 41.7 | 100.7 | 190.9 | 303.5 | 443.5 |
| 8.9 to 11.2 | 2.7 | 25.7 | 56.0 | 107.5 | 188.5 | 210.9 |
| 11.2 to 13.4 | 1.2 | 10.3 | 25.5 | 43.5 | 76.3 | 77.0 |
| 13.4 to 15.6 | 1.2 | 8.8 | 25.4 | 50.3 | 74.9 | 74.6 |
| 15.6 to 17.9 | 1.1 | 14.5 | 33.4 | 69.2 | 93.1 | 91.9 |
| 17.9 to 20.1 | 1.0 | 17.4 | 37.3 | 70.6 | 118.6 | 98.6 |
| 20.1 to 22.4 | 1.0 | 14.0 | 32.7 | 61.3 | 99.9 | 77.7 |
| 22.4 to 24.6 | 1.4 | 18.9 | 46.1 | 89.7 | 137.1 | 103.0 |
| 24.6 to 26.8 | 0.8 | 10.1 | 26.6 | 45.0 | 72.9 | 52.0 |
| 26.8 to 29.1 | 2.1 | 16.9 | 42.9 | 76.7 | 121.9 | 82.0 |
| 29.1 to 31.3 | 1.4 | 10.7 | 28.8 | 52.3 | 80.6 | 52.9 |
| 31.3 to 33.5 | 0.9 | 7.3 | 18.0 | 32.9 | 53.7 | 32.8 |
| 33.5 to 35.8 | 1.2 | 13.8 | 35.0 | 62.1 | 94.2 | 56.8 |
| 35.8 to 38.0 | 0.9 | 7.7 | 23.7 | 40.6 | 58.8 | 35.6 |
| 38.0 to 40.2 | 0.5 | 4.7 | 13.9 | 22.0 | 35.5 | 20.5 |
| 40.2 to 42.5 | 0.7 | 8.7 | 21.8 | 38.3 | 58.8 | 33.0 |
| 42.5 to 44.7 | 1.9 | 10.7 | 31.6 | 53.0 | 77.6 | 44.0 |
| 44.7 to 46.9 | 2.2 | 13.3 | 36.5 | 61.8 | 94.8 | 52.3 |
| 46.9 to 49.2 | 3.0 | 15.8 | 41.1 | 73.7 | 115.5 | 61.3 |
| 49.2 to 51.4 | 1.5 | 6.8 | 18.1 | 30.7 | 48.9 | 26.0 |
| 55.9 to 58.1 | 0.1 | 3.3 | 9.2 | 15.5 | 22.3 | 12.3 |
| 58.1 to 60.4 | 0.5 | 5.7 | 16.0 | 31.7 | 41.8 | 23.2 |
| 60.4 to 62.6 | 1.0 | 8.5 | 22.3 | 40.8 | 60.7 | 31.6 |
| 62.6 to 64.8 | 1.7 | 17.2 | 44.0 | 77.7 | 118.0 | 60.5 |
| 64.8 to 67.1 | 0.4 | 2.3 | 6.3 | 11.3 | 16.9 | 8.6 |
| 67.1 to 69.3 | 1.0 | 8.8 | 23.5 | 42.2 | 66.0 | 32.6 |
| 69.3 to 71.5 | 1.1 | 9.3 | 24.0 | 44.4 | 66.9 | 33.5 |
| 71.5 to 73.8 | 0.6 | 4.4 | 12.4 | 22.8 | 33.3 | 16.8 |
| 73.8 to 76.0 | 1.1 | 5.7 | 16.4 | 31.7 | 45.6 | 22.8 |
| 76.0 to 78.2 | 1.5 | 5.8 | 15.0 | 29.8 | 44.0 | 21.5 |
| 78.2 to 80.5 | 2.8 | 8.6 | 22.7 | 45.4 | 65.6 | 32.2 |
| 80.5 to 82.7 | 2.4 | 7.9 | 19.9 | 40.0 | 61.0 | 28.9 |
| 82.7 to 85.0 | 0.6 | 2.9 | 7.2 | 13.3 | 19.2 | 9.5 |
| 85.0 to 87.2 | 0.1 | 0.4 | 0.7 | 1.5 | 2.5 | 1.1 |

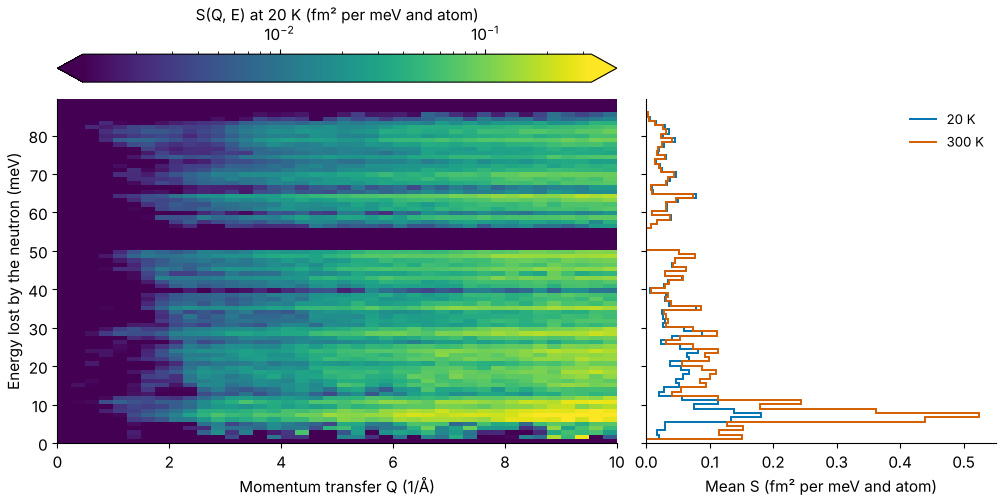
The coherent one-phonon scattering by a powder of S2 at 20 K (left, on a logarithmic scale), and its mean over Q from 2 to 10 1/Å at two temperatures (right). The speckle comes from sampling 100 vectors in each shell of Q.

These are the peaks of the mean spectrum at 20 K. A peak is a bin, 1.12 meV wide, that stands over three combined standard errors above the dip between it and any higher one. The search starts after the first bin that lies wholly above 0.1 THz, and at most the ten highest are listed.

| Energy (meV) | THz | S (fm² per meV and atom) | Standard error of S over ten batches of directions |
| --- | --- | --- | --- |
| 7.3 | 1.76 | 0.1803 | ±0.0048 |
| 10.6 | 2.57 | 0.1133 | ±0.0030 |
| 18.4 | 4.46 | 0.0667 | ±0.0016 |
| 24.0 | 5.81 | 0.0813 | ±0.0018 |
| 28.5 | 6.89 | 0.0880 | ±0.0013 |
| 35.2 | 8.51 | 0.0778 | ±0.0019 |
| 43.0 | 10.41 | 0.0568 | ±0.0009 |
| 45.3 | 10.95 | 0.0620 | ±0.0015 |
| 48.6 | 11.76 | 0.0771 | ±0.0014 |
| 64.3 | 15.54 | 0.0783 | ±0.0012 |

## Limits

The bars cover the sampling alone. Incoherent scattering, absorption, scattering by several phonons and the modes' widths are left out, as is which Q and E an instrument can reach. No separate long-range electric term is added to the phonons, so the splitting of longitudinal from transverse optical modes is missing at Γ and rough near it. Neutrons are strongly absorbed by natural Hg, and that absorption is left out. The potential has no spins, and magnetic scattering is left out.
